# The orderings of K6Rb6Tl6Hg7Au7F32 on framework F1

The nominal charges in K6Rb6Tl6Hg7Au7F32 are K +1, Rb +1, Tl +1, Hg +1, Au +1 and F -1. This lists ways in which its elements can be arranged on one framework, each relaxed, atoms and cell together. These energies come from a learned interatomic potential, not from DFT, and are for static structures at zero pressure.

Framework F1 was taken from state S1. In its cell of 64 atoms, K, Rb, Au, Hg and Tl share sites, which gives 27753207637726771200 arrangements. With the shared sites taken as alike it has space group P1, and 1 symmetry operations map the cell on itself. 3824 distinct ones were relaxed. A lattice cluster expansion proposed most of them, by importance sampling, but every energy is the potential's own. In 2573 the atoms left the framework as they relaxed. Most random orderings don't keep this framework.

The mean cell, in Å and degrees: a 6.889, b 11.195, c 16.818, α 71.0, β 80.5, γ 85.3
Its other atoms, in fractional coordinates:
F 0.485 0.240 0.482
F 0.293 0.653 0.958
F 0.006 0.913 0.795
F 0.538 0.185 0.769
F 0.423 0.024 0.079
F 0.926 0.546 0.895
F 0.767 0.207 0.568
F 0.660 0.778 0.108
F 0.027 0.696 0.395
F 0.643 0.566 0.043
F 0.467 0.902 0.277
F 0.346 0.640 0.536
F 0.938 0.112 0.440
F 0.092 0.331 0.485
F 0.989 0.198 0.711
F 0.800 0.132 0.891
F 0.052 0.656 0.117
F 0.352 0.054 0.428
F 0.135 0.984 0.950
F 0.597 0.369 0.946
F 0.725 0.748 0.583
F 0.276 0.829 0.623
F 0.079 0.279 0.938
F 0.194 0.539 0.714
F 0.133 0.869 0.189
F 0.603 0.924 0.894
F 0.807 0.730 0.257
F 0.498 0.678 0.761
F 0.634 0.491 0.675
F 0.686 0.475 0.478
F 0.685 0.967 0.705
F 0.733 0.927 0.405
The shared sites:
1 0.304 0.495 0.871
2 0.436 0.334 0.622
3 0.897 0.734 0.731
4 0.906 0.761 0.963
5 0.978 0.523 0.554
6 0.417 0.155 0.927
7 0.447 0.657 0.645
8 0.781 0.056 0.788
9 0.123 0.672 0.271
10 0.825 0.397 0.011
11 0.792 0.317 0.433
12 0.082 0.104 0.589
13 0.626 0.714 0.405
14 0.094 0.864 0.468
15 0.348 0.821 0.043
16 0.875 0.375 0.797
17 0.364 0.867 0.813
18 0.598 0.994 0.545
19 0.724 0.926 0.160
20 0.928 0.086 0.018
21 0.300 0.272 0.380
22 0.238 0.056 0.187
23 0.327 0.498 0.077
24 0.758 0.581 0.182
25 0.589 0.068 0.312
26 0.007 0.149 0.296
27 0.395 0.498 0.249
28 0.691 0.324 0.268
29 0.382 0.266 0.208
30 0.029 0.416 0.282
31 0.055 0.324 0.134
32 0.770 0.167 0.149

Each line gives the elements on the shared sites in that order, the space group before relaxing if it isn't P1, the number of arrangements that symmetry makes the same as this one, the relaxed volume in Å³/atom, and the energy in meV per atom above the lowest state of K6Rb6Tl6Hg7Au7F32 that the search found. These are the 100 lowest of the 3824, in no order.

Rb Rb Rb Rb K K Tl Tl Tl Tl Tl Tl K Rb K Rb K K Hg Hg Hg Hg Hg Hg Hg Au Au Au Au Au Au Au, ×1, 18.90, +1.5
K K Rb Rb Rb K Tl Tl Tl Tl Tl Rb Rb Tl K K Rb K Hg Hg Hg Hg Hg Hg Hg Au Au Au Au Au Au Au, ×1, 18.86, +3.6
K K K Rb Rb Rb Tl Tl Tl Tl Tl Tl K Rb K Rb Rb K Hg Hg Hg Hg Hg Hg Hg Au Au Au Au Au Au Au, ×1, 18.96, +3.0
Rb Rb Rb Rb Rb K Tl Tl Tl Tl Tl K K Tl K K Rb K Hg Hg Hg Hg Hg Hg Hg Au Au Au Au Au Au Au, ×1, 18.79, +3.3
Tl K Rb Rb Rb K Tl Tl Tl Tl Tl K K K Rb Rb Rb K Hg Hg Hg Hg Hg Hg Hg Au Au Au Au Au Au Au, ×1, 18.92, +3.1
K Rb Rb Rb Rb Tl Tl Tl Tl Tl Tl K Rb Rb K K K K Hg Hg Hg Hg Hg Hg Au Hg Au Au Au Au Au Au, ×1, 18.67, +3.7
K Rb K Rb Rb K Tl Tl Tl Tl Tl Tl K K K Rb Rb Rb Hg Hg Hg Hg Hg Hg Hg Au Au Au Au Au Au Au, ×1, 18.89, +1.9
Rb K Rb Rb Rb K Tl Tl Tl Tl Tl Tl K Rb K Rb K K Hg Hg Hg Hg Hg Hg Hg Au Au Au Au Au Au Au, ×1, 18.96, +1.3
K Rb Rb Rb Rb K Tl Tl Tl Tl Tl Tl Rb Rb K K K K Hg Hg Hg Hg Hg Hg Hg Au Au Au Au Au Au Au, ×1, 18.86, +0.9
K Tl Rb Rb Rb K Tl Tl Tl Tl Tl K K Rb K Rb Rb K Hg Hg Hg Hg Hg Hg Au Hg Au Au Au Au Au Au, ×1, 18.75, +2.5
K Tl Rb Rb Rb K Tl Tl Tl Tl Tl K K K K Rb Rb Rb Hg Hg Hg Hg Hg Hg Hg Au Au Au Au Au Au Au, ×1, 18.93, +2.4
Tl K Rb Rb Rb K Tl Tl Tl Tl Tl K K K Rb Rb K Rb Hg Hg Hg Hg Hg Hg Hg Au Au Au Au Au Au Au, ×1, 18.93, +3.8
K Rb Rb Rb K K Tl Tl Tl Tl Tl Tl K Rb Rb Rb K K Hg Hg Hg Hg Hg Hg Hg Au Au Au Au Au Au Au, ×1, 18.91, +2.2
K Tl K Rb Rb K Tl Tl Tl Tl Tl K Rb Rb K Rb Rb K Hg Hg Hg Hg Hg Hg Hg Au Au Au Au Au Au Au, ×1, 18.85, +2.1
K K Rb Rb Rb K Tl Tl Tl Tl Tl Rb Rb Tl K Rb K K Hg Hg Hg Hg Hg Hg Hg Au Au Au Au Au Au Au, ×1, 18.90, +2.8
Tl K Rb K Rb Rb Tl Tl Tl Tl Tl K K Rb K Rb K Rb Hg Hg Hg Hg Hg Hg Hg Au Au Au Au Au Au Au, ×1, 18.92, +3.8
K K Rb Rb Rb K Tl Tl Tl Tl Tl Rb Rb Tl Rb K K K Hg Hg Hg Hg Hg Hg Au Hg Au Au Au Au Au Au, ×1, 18.73, +3.4
Rb Rb Rb Rb Rb K Tl Tl Tl Tl Tl K K Tl K Rb K K Hg Hg Hg Hg Hg Hg Hg Au Au Au Au Au Au Au, ×1, 18.81, +2.1
Rb K Rb Rb Rb K Tl Tl Tl Tl Tl Tl K Rb K K K Rb Hg Hg Hg Hg Hg Hg Hg Au Au Au Au Au Au Au, ×1, 18.93, +1.1
K Tl Rb Rb Rb K Tl Tl Tl Tl Tl Rb K K K Rb Rb K Hg Hg Hg Hg Hg Hg Hg Au Au Au Au Au Au Au, ×1, 18.86, +1.0
Tl K Rb Rb Rb K Tl Tl Tl Tl Tl K K Rb K Rb Rb K Hg Hg Hg Hg Hg Hg Hg Au Au Au Au Au Au Au, ×1, 18.89, +2.4
K Rb Rb Rb Rb K Tl Tl Tl Au Tl Tl K Rb K Rb K K Hg Hg Hg Hg Hg Hg Hg Au Au Au Tl Au Au Au, ×1, 18.95, +1.7, left the framework
Rb K K Rb Rb K Tl Tl Tl Tl Tl Rb K Tl K Rb K Rb Hg Hg Hg Hg Hg Hg Hg Au Au Au Au Au Au Au, ×1, 18.92, +3.7
K Rb Rb Rb Rb Rb Tl Tl Tl Tl Tl K Rb Tl K K K K Hg Hg Hg Hg Hg Hg Au Hg Au Au Au Au Au Au, ×1, 18.74, +3.1
Rb K Rb K Rb K Tl Tl Tl Tl Tl K K Tl K Rb Rb Rb Hg Hg Hg Hg Hg Hg Au Hg Au Au Au Au Au Au, ×1, 18.81, +3.8
Rb Rb K Rb Rb K Tl Tl Tl Tl Tl Tl K Rb K Rb K K Hg Hg Hg Hg Hg Hg Hg Au Au Au Au Au Au Au, ×1, 18.91, +1.7
K K Rb Rb Rb K Tl Tl Tl Tl Tl Tl K K K Rb Rb Rb Hg Hg Hg Hg Hg Hg Hg Au Au Au Au Au Au Au, ×1, 18.98, +1.8
K Rb Rb Rb K K Tl Tl Tl Tl Tl K Rb Tl K K Rb Rb Hg Hg Hg Hg Hg Hg Au Hg Au Au Au Au Au Au, ×1, 18.83, +3.8
K Rb Rb Rb Rb K Tl Tl Tl Tl Tl Rb K Tl K Rb K K Hg Hg Hg Hg Hg Hg Hg Au Au Au Au Au Au Au, ×1, 18.81, +1.3
K K Rb Rb Rb K Tl Tl Tl Tl Tl Tl K Rb K Rb K Rb Hg Hg Hg Hg Hg Hg Hg Au Au Au Au Au Au Au, ×1, 18.95, +0.5
Rb Tl Rb Rb Rb K Tl Tl Tl Tl Tl Rb K K K K Rb K Hg Hg Hg Hg Hg Hg Hg Au Au Au Au Au Au Au, ×1, 18.81, +2.7
K Tl Rb Rb Rb K Tl Tl Tl Tl Tl K K Rb K K Rb Rb Hg Hg Hg Hg Hg Hg Hg Au Au Au Au Au Au Au, ×1, 18.87, +2.7
K Rb Rb Rb K K Tl Tl Tl Tl Tl Tl K Rb K Rb K Rb Hg Hg Hg Hg Hg Hg Hg Au Au Au Au Au Au Au, ×1, 18.92, +0.6
K Tl Rb Rb Rb K Tl Tl Tl Tl Tl Rb K Rb K Rb K K Hg Hg Hg Hg Hg Hg Hg Au Au Au Au Au Au Au, ×1, 18.84, +0.2
K Rb Rb Rb Rb Rb Tl Tl Tl Tl Tl Tl K K K Rb K K Hg Hg Hg Hg Hg Hg Hg Au Au Au Au Au Au Au, ×1, 18.87, +2.2
K Rb Rb Tl Rb K Tl Tl Tl Tl Tl Rb K Rb K Rb K K Hg Hg Hg Hg Hg Hg Hg Au Au Au Au Au Au Au, ×1, 18.77, +3.1
K K Rb Rb Tl K Tl Tl Tl Tl Tl K Rb Rb K Rb Rb K Hg Hg Hg Hg Hg Hg Au Hg Au Au Au Au Au Au, ×1, 18.87, +3.6
K K Rb Rb Rb K Tl Tl Tl Tl Tl Tl K Rb K Rb Rb K Hg Hg Hg Hg Hg Hg Hg Au Au Au Au Au Au Au, ×1, 18.96, +1.1
K Rb Rb Rb Rb K Tl Tl Tl Tl Tl Rb Rb K K Tl K K Hg Hg Hg Hg Hg Hg Au Hg Au Au Au Au Au Au, ×1, 18.77, +2.9
K Rb Rb Rb Tl K Tl Tl Tl Tl Tl Rb K Rb K K Rb K Hg Hg Hg Hg Hg Hg Hg Au Au Au Au Au Au Au, ×1, 18.80, +2.0
Tl Rb Rb K Rb K Tl Tl Tl Tl Tl K K K K Rb Rb Rb Hg Hg Hg Hg Hg Hg Au Hg Au Au Au Au Au Au, ×1, 18.74, +2.4
K K K Rb Tl K Tl Tl Tl Tl Tl Rb K Rb K Rb Rb Rb Hg Hg Hg Hg Hg Hg Hg Au Au Au Au Au Au Au, ×1, 18.93, +3.2
Tl Rb Rb K Rb K Tl Tl Tl Tl Tl K K Rb K K Rb Rb Hg Hg Hg Hg Hg Hg Hg Au Au Au Au Au Au Au, ×1, 18.82, +3.3
K Rb K Rb Rb K Tl Tl Tl Tl Tl Tl K Rb K Rb Rb K Hg Hg Hg Hg Hg Hg Hg Au Au Au Au Au Au Au, ×1, 18.89, +1.3
K Tl K Rb Rb Rb Tl Tl Tl Tl Tl Rb K K K Rb Rb K Hg Hg Hg Hg Hg Hg Hg Au Au Au Au Au Au Au, ×1, 18.88, +2.8
Tl K Rb Rb Rb K Tl Tl Tl Tl Tl Rb K Rb Rb K K K Hg Hg Hg Hg Hg Hg Hg Au Au Au Au Au Au Au, ×1, 18.84, +3.6
K Rb Rb K Rb K Tl Tl Tl Tl Tl Rb Rb Tl K K Rb K Hg Hg Hg Hg Hg Hg Hg Au Au Au Au Au Au Au, ×1, 18.82, +2.8
K Rb Rb Rb Rb K Tl Tl Tl Tl Tl K K Tl K Rb Rb K Hg Hg Hg Hg Hg Hg Hg Au Au Au Au Au Au Au, ×1, 18.86, +2.6
K K Rb Rb Rb K Tl Tl Tl Tl Tl K Rb Tl K Rb Rb K Hg Hg Hg Hg Hg Hg Au Hg Au Au Au Au Au Au, ×1, 18.93, +2.6
K Rb K Rb Rb K Tl Tl Tl Tl Tl Tl K Rb K Rb K Rb Hg Hg Hg Hg Hg Hg Hg Au Au Au Au Au Au Au, ×1, 18.90, +0.9
K Tl Rb Rb Rb K Tl Tl Tl Tl Tl K K Rb K Rb Rb K Hg Hg Hg Hg Hg Hg Hg Au Au Au Au Au Au Au, ×1, 18.89, +1.5
Tl K Rb Rb Rb K Tl Tl Tl Tl Tl Rb K K K Rb Rb K Hg Hg Hg Hg Hg Hg Hg Au Au Au Au Au Au Au, ×1, 18.94, +3.6
K Rb Rb K Rb K Tl Tl Tl Tl Tl Tl K Rb Rb Rb K K Hg Hg Hg Hg Hg Hg Hg Au Au Au Au Au Au Au, ×1, 18.91, +1.1
K K Rb K Rb Rb Tl Tl Tl Tl Tl K Rb Tl K Rb Rb K Hg Hg Hg Hg Hg Hg Au Hg Au Au Au Au Au Au, ×1, 18.88, +2.3
K Rb K K Rb K Tl Tl Tl Tl Tl Tl K K Rb Rb Rb Rb Hg Hg Hg Hg Hg Hg Hg Au Au Au Au Au Au Au, ×1, 18.89, +2.4
Rb Rb Rb Rb Rb K Tl Tl Tl Tl Tl Tl K Rb K K K K Hg Hg Hg Hg Hg Hg Hg Au Au Au Au Au Au Au, ×1, 18.85, +0.8
K K Rb Rb Rb K Tl Tl Tl Tl Tl Rb K Tl K Rb Rb K Hg Hg Hg Hg Hg Hg Au Hg Au Au Au Au Au Au, ×1, 18.88, +2.3
K Rb Rb Rb Rb K Tl Tl Tl Tl Tl Rb K Rb K Tl K K Hg Hg Hg Hg Hg Hg Hg Au Au Au Au Au Au Au, ×1, 18.81, +2.7
K K Rb K Rb K Tl Tl Tl Tl Tl Tl K Rb K Rb Rb Rb Hg Hg Hg Hg Hg Hg Hg Au Au Au Au Au Au Au, ×1, 18.97, +0.6
Rb K Rb Rb Rb K Tl Tl Tl Tl Tl K K Tl K Rb Rb K Hg Hg Hg Hg Hg Hg Hg Au Au Au Au Au Au Au, ×1, 18.89, +2.8
K K Rb Rb Rb Rb Tl Tl Tl Tl Tl Tl K Rb K Rb K K Hg Hg Hg Hg Hg Hg Hg Au Au Au Au Au Au Au, ×1, 18.96, +2.0
K K K Rb Rb K Tl Tl Tl Tl Tl Tl K Rb Rb Rb K Rb Hg Hg Hg Hg Hg Hg Hg Au Au Au Au Au Au Au, ×1, 18.98, +2.7
K Rb Rb Rb Rb K Tl Tl Tl Tl Tl Tl K Rb K Rb K K Hg Hg Hg Hg Hg Hg Au Hg Au Au Au Au Au Au, ×1, 18.82, +1.4
K Tl K K Rb Rb Tl Tl Tl Tl Tl K K Rb K Rb Rb Rb Hg Hg Hg Hg Hg Hg Au Hg Au Au Au Au Au Au, ×1, 18.80, +3.1
Tl Rb Rb Rb K K Tl Tl Tl Tl Tl K Rb Rb K Rb K K Hg Hg Hg Hg Hg Hg Au Hg Au Au Au Au Au Au, ×1, 18.74, +3.6
K Rb K Rb Tl K Tl Tl Tl Tl Tl K K Rb K Rb Rb Rb Hg Hg Hg Hg Hg Hg Au Hg Au Au Au Au Au Au, ×1, 18.78, +3.2
K Rb Rb K K Rb Tl Tl Tl Tl Tl Tl Rb Rb K K K Rb Hg Hg Hg Hg Hg Hg Hg Au Au Au Au Au Au Au, ×1, 18.89, +2.3
K K Rb K Rb K Tl Tl Tl Tl Tl K Rb Tl K Rb Rb Rb Hg Hg Hg Hg Hg Hg Au Hg Au Au Au Au Au Au, ×1, 18.89, +2.2
Rb Tl K Rb Rb K Tl Tl Tl Tl Tl Rb K Rb K K Rb K Hg Hg Hg Hg Hg Hg Hg Au Au Au Au Au Au Au, ×1, 18.83, +2.8
K Rb Rb Rb Rb K Tl Tl Tl Tl Tl K Tl Rb K Rb K K Hg Hg Hg Hg Hg Hg Hg Au Au Au Au Au Au Au, ×1, 18.80, +3.3
Tl K Rb Rb K K Tl Tl Tl Tl Tl Rb K Rb K Rb Rb K Hg Hg Hg Hg Hg Hg Hg Au Au Au Au Au Au Au, ×1, 18.88, +3.6
K Rb Tl Rb Rb K Tl Tl Tl Tl Tl Rb K Rb K Rb K K Hg Hg Hg Hg Hg Hg Hg Au Au Au Au Au Au Au, ×1, 18.80, +3.2
Rb Rb K K Rb Rb Tl Tl Tl Tl Tl K K Tl K Rb Rb K Hg Hg Hg Hg Hg Hg Hg Au Au Au Au Au Au Au, ×1, 18.89, +3.4
K K Rb Rb Tl K Tl Tl Tl Tl Tl Rb K K K Rb Rb Rb Hg Hg Hg Hg Hg Hg Hg Au Au Au Au Au Au Au, ×1, 18.91, +3.3
K K Rb K Rb K Tl Tl Tl Tl Tl Rb K Rb Tl Rb Rb K Hg Hg Hg Hg Hg Hg Hg Au Au Au Au Au Au Au, ×1, 18.92, +3.7
K Rb Rb Rb Rb K Tl Tl Tl Tl Tl K Rb Tl K Rb K K Hg Hg Hg Hg Hg Hg Hg Au Au Au Au Au Au Au, ×1, 18.85, +2.9
K Tl Rb K Rb K Tl Tl Tl Tl Tl Rb K Rb K K Rb Rb Hg Hg Hg Hg Hg Hg Hg Au Au Au Au Au Au Au, ×1, 18.83, +1.2
Rb K Rb Rb Rb K Tl Tl Tl Tl Tl Rb K Tl K Rb K K Hg Hg Hg Hg Hg Hg Hg Au Au Au Au Au Au Au, ×1, 18.87, +2.6
Rb K K Rb Rb K Tl Tl Tl Tl Tl K Rb Tl K Rb Rb K Hg Hg Hg Hg Hg Hg Au Hg Au Au Au Au Au Au, ×1, 18.89, +3.4
K K Rb K Rb K Tl Tl Tl Tl Tl K Rb Tl K Rb Rb Rb Hg Hg Hg Hg Hg Hg Hg Au Au Au Au Au Au Au, ×1, 18.95, +3.7
K K Rb Rb Rb K Tl Tl Tl Tl Tl K K Tl K Rb Rb Rb Hg Hg Hg Hg Hg Hg Hg Au Au Au Au Au Au Au, ×1, 18.95, +3.6
K Rb K Rb Rb K Tl Tl Tl Tl Tl Rb K Tl K Rb Rb K Hg Hg Hg Hg Hg Hg Hg Au Au Au Au Au Au Au, ×1, 18.83, +2.6
Rb Rb K K Rb K Tl Tl Tl Tl Tl K Rb Tl K Rb Rb K Hg Hg Hg Hg Hg Hg Au Hg Au Au Au Au Au Au, ×1, 18.81, +1.9
Rb Rb Rb Rb Rb K Tl Tl Tl Tl Tl Tl K K K Rb K K Hg Hg Hg Hg Hg Hg Hg Au Au Au Au Au Au Au, ×1, 18.91, +0.5
K Tl Rb Rb Rb Rb Tl Tl Tl Tl Tl Rb K K K K Rb K Hg Hg Hg Hg Hg Hg Hg Au Au Au Au Au Au Au, ×1, 18.79, +3.1
K Rb Rb Rb Rb K Tl Tl Tl Tl Tl Tl K Rb K K Rb K Hg Hg Hg Hg Hg Hg Hg Au Au Au Au Au Au Au, ×1, 18.84, +0.6
K K Rb Rb Rb K Tl Tl Tl Tl Tl Rb K Tl K K Rb Rb Hg Hg Hg Hg Hg Hg Hg Au Au Au Au Au Au Au, ×1, 18.85, +3.2
K K K K Rb Rb Tl Tl Tl Tl Tl Rb Rb Tl K Rb Rb K Hg Hg Hg Hg Hg Hg Au Hg Au Au Au Au Au Au, ×1, 18.83, +2.8
Tl K K Rb Rb K Tl Tl Tl Tl Tl K K Rb Rb Rb Rb K Hg Hg Hg Hg Hg Hg Hg Au Au Au Au Au Au Au, ×1, 18.95, +3.7
K K Rb Rb Tl K Tl Tl Tl Tl Tl Rb K K Rb Rb Rb K Hg Hg Hg Hg Hg Hg Hg Au Au Au Au Au Au Au, ×1, 18.93, +3.8
K Rb Rb Rb Rb K Tl Tl Tl Hg Tl Tl K Rb K Rb K K Hg Hg Hg Hg Hg Tl Hg Au Au Au Au Au Au Au, ×1, 18.91, +2.9
K K Rb Rb Rb K Tl Tl Tl Tl Tl Rb K Tl K Rb Rb K Hg Hg Hg Hg Hg Hg Hg Au Au Au Au Au Au Au, ×1, 18.89, +2.4
K Rb Rb Rb Rb K Tl Tl Tl Tl Tl K K Rb Tl Rb K K Hg Hg Hg Hg Hg Hg Hg Au Au Au Au Au Au Au, ×1, 18.83, +3.1
Tl K Rb K Rb K Tl Tl Tl Tl Tl K K Rb K Rb Rb Rb Hg Hg Hg Hg Hg Hg Hg Au Au Au Au Au Au Au, ×1, 18.87, +2.4
K K K Rb Rb K Tl Tl Tl Tl Tl Tl K K Rb Rb Rb Rb Hg Hg Hg Hg Hg Hg Hg Au Au Au Au Au Au Au, ×1, 18.98, +3.6
K Rb Rb Rb Rb K Tl Tl Tl Tl Tl Tl K Rb K Rb K K Hg Hg Hg Hg Hg Hg Hg Au Au Au Au Au Au Au, ×1, 18.89, 0.0
Tl K Rb Rb Rb Rb Tl Tl Tl Tl Tl K K Rb K Rb K K Hg Hg Hg Hg Hg Hg Hg Au Au Au Au Au Au Au, ×1, 18.96, +3.3
K Rb K Rb Rb K Tl Tl Tl Tl Tl K K Tl K Rb Rb Rb Hg Hg Hg Hg Hg Hg Hg Au Au Au Au Au Au Au, ×1, 18.90, +3.7
Tl Rb Rb Rb Rb K Tl Tl Tl Tl Tl K K Rb Rb K K K Hg Hg Hg Hg Hg Hg Hg Au Au Au Au Au Au Au, ×1, 18.78, +3.5
K K Rb Rb Tl K Tl Tl Tl Tl Tl K K Rb K Rb Rb Rb Hg Hg Hg Hg Hg Hg Hg Au Au Au Au Au Au Au, ×1, 18.93, +3.3

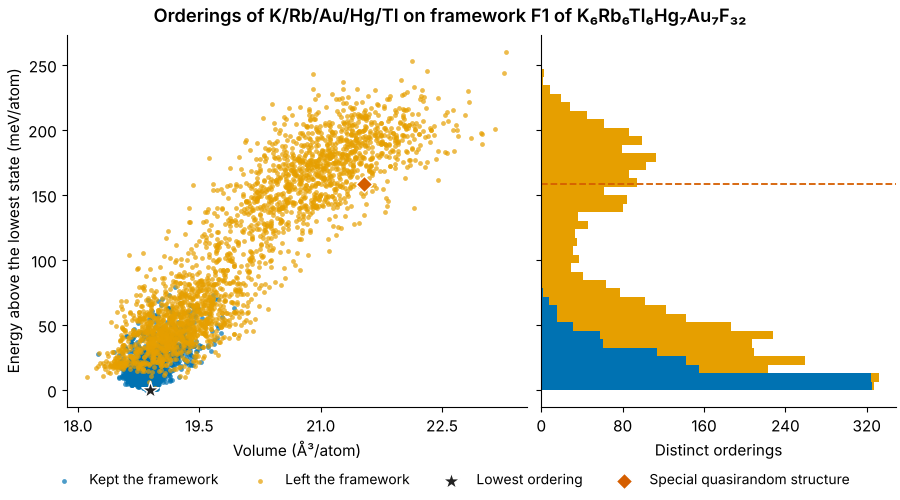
A sample of 3,824 orderings of K/Rb/Au/Hg/Tl in the 64-atom cell of framework F1, weighted towards low energies, lies from 0.0 to +260.2 meV/atom once relaxed. The special quasirandom structure lies at +158.4. In 2,573 the atoms left the framework.
